# Optical properties: YbUCr2Se6, polymorph F2

The nominal charges in YbUCr2Se6 are Yb +3, U +3, Cr +3 and Se -2.

Values are for ordering F2-1 (Pmma) alone. It stands for 86% of this polymorph's weight at 300 K, which includes any orderings that have no DFT of their own.

### Set-up

The cell has 20 atoms, and these vectors in Å, which fix the axes x, y and z and all fractional coordinates: a₁ = (0.0000, -3.8327, 0.0000); a₂ = (-9.3154, 0.0000, 0.0000); a₃ = (0.0000, 0.0000, -12.0154). The ground state is that of r²SCAN+rVV10 in VASP, at 600 eV on a 9×4×3 mesh, with 204 valence electrons. A Hubbard U − J of 3 eV on the d shell of Cr, 9.2 eV on the f shell of Yb and 4.1 eV on the f shell of uranium is added, as calculated in VASP for this composition (for Cr chosen within the range tried to match half of HSE06's gap; for Yb and uranium from linear response), and the structure is kept as it was relaxed, without a U and with the relaxation's own spins. That relaxation ended with no gap. The spins were started as in the relaxation, but didn't keep to that. In μB, within spheres, the atoms that began with a moment ended with these: Cr +3.06, +3.03, +3.03, +3.06; Yb -0.01, -0.01; uranium +2.00, +2.00. No other start was run here, so this need not be the lowest state. These runs describe Yb²⁺ and U⁴⁺, the valence that HSE06 favours. With these Hubbard terms it is only metastable, and Yb³⁺ with U³⁺ lies lower.

```
       N       E                     dE             d eps       ncg     rms          rms(c)
DAV:   1    -0.478434808122E+03   -0.47843E+03   -0.30110E-04 29610   0.712E-02    0.124E-01
DAV:   2    -0.478434809826E+03   -0.17044E-05   -0.22824E-05 19032   0.489E-02    0.119E-01
DAV:   3    -0.478434812492E+03   -0.26659E-05   -0.10707E-05 16551   0.104E-01    0.417E-02
DAV:   4    -0.478434810729E+03    0.17630E-05   -0.47689E-06 13950   0.465E-02    0.315E-02
DAV:   5    -0.478434808772E+03    0.19575E-05   -0.34983E-06 12357   0.486E-02
   1 F= -.47843481E+03 E0= -.47843344E+03  d E =-.273505E-02  mag=    16.0049
```

Its density was then held while many empty bands were found on other meshes. ε₂ is the sum of the squared dipoles of all the vertical transitions at each energy, broadened by Gaussians of 0.2 eV, and ε₁ follows from it by the Kramers–Kronig relation. This treats electrons and holes as independent, so it has no excitons, no local fields and no transitions that need a phonon. These are the optical run's main settings.

```
ENCUT = 600
NBANDS = 242
ISMEAR = 0
SIGMA = 0.2
ISPIN = 2
LDAU = True
LDAUL = 2 -1 3 3
LDAUU = 3.0 0.0 9.2 4.1
METAGGA = R2SCAN
LUSE_VDW = True
BPARAM = 11.95
CPARAM = 0.0093
ICHARG = 11
LOPTICS = True
OMEGAMAX = 120
NEDOS = 12001
CSHIFT = 0.01
```

### Convergence

Bands cross the Fermi level, so there is no gap, and the free electrons screen light with a plasma energy ωp, which their velocities at the Fermi level set. A run is complete up to its top band's lowest level, measured from the Fermi level, and VASP rounds the number of bands up to suit its processors.

On the 10×4×4 mesh VASP gives this tensor of ωp², in eV²:

```
 plasma frequency squared (from intraband transitions)
       0.159       0.000       0.000
       0.000       0.322       0.000
      -0.000       0.000       0.064
```

On the 11×5×4 mesh VASP gives this tensor of ωp², in eV²:

```
 plasma frequency squared (from intraband transitions)
       0.194       0.000       0.000
       0.000       0.324       0.000
       0.000       0.000       0.057
```

On the 12×5×4 mesh VASP gives this tensor of ωp², in eV²:

```
 plasma frequency squared (from intraband transitions)
       0.198       0.000      -0.000
       0.000       0.333       0.000
      -0.000       0.000       0.054
```

| Mesh | Distinct points | Bands | Complete to (eV) | ωp² along x (eV²) | Along y | Along z |
| --- | --- | --- | --- | --- | --- | --- |
| 10×4×4 | 54 | 300 | 26.21 | 0.16 | 0.32 | 0.06 |
| 11×5×4 | 54 | 300 | 26.57 | 0.19 | 0.32 | 0.06 |
| 12×5×4 | 63 | 300 | 26.56 | 0.20 | 0.33 | 0.05 |

A metal's sums are rough, so the meshes are averaged. The free electrons add −ωp² / (ω (ω + iγ)) to the tensor, with an assumed damping γ of 0.1 eV. VASP's mean ωp² is 0.189 eV², whose root is 0.44 eV.

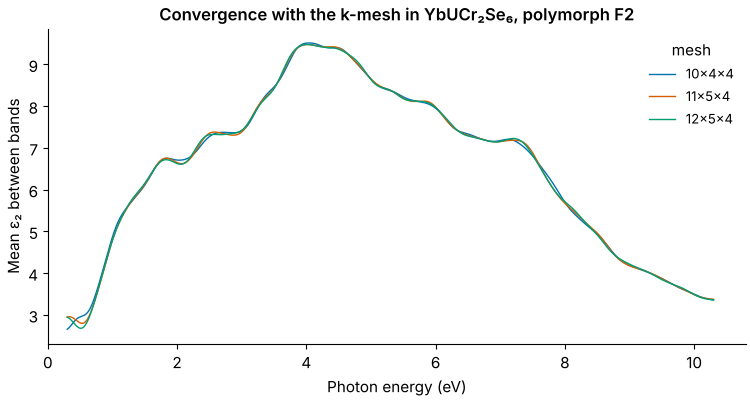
Ordering F2-1 (Pmma). The mean ε₂ of transitions between bands on each k-mesh, as calculated, with no shift and no further smoothing.

### The spectrum

These are rows of VASP's imaginary part, every 0.1 eV and then every 0.5, on the 12×5×4 mesh, which has only the transitions between bands.

```
  frequency dependent IMAGINARY DIELECTRIC FUNCTION (independent particle, no local field effects) density-density
     E(ev)      X         Y         Z        XY        YZ        ZX
    0.100000    3.140990    1.619850    1.028899    0.000000    0.000000   -0.000000
    0.200000    3.962887    3.147726    1.367554    0.000000    0.000000    0.000000
    0.300000    3.146450    4.433726    1.268863    0.000000    0.000000   -0.000000
    0.400000    2.219910    4.995138    1.221321    0.000000    0.000000    0.000000
    0.500000    1.818491    4.867545    1.360163    0.000000    0.000000    0.000000
    0.600000    2.022839    4.750750    1.647445    0.000000    0.000000   -0.000000
    0.700000    2.659829    4.890082    2.065462    0.000000    0.000000    0.000000
    0.800000    3.472239    5.079590    2.615443    0.000000    0.000000    0.000000
    0.900000    4.223308    5.344331    3.249175    0.000000    0.000000    0.000000
    1.000000    4.768748    5.735042    3.863157    0.000000    0.000000   -0.000000
    1.100000    5.142608    6.045869    4.404244    0.000000    0.000000   -0.000000
    1.200000    5.389952    6.181754    4.962533    0.000000    0.000000   -0.000000
    1.300000    5.432763    6.232882    5.622361    0.000000    0.000000   -0.000000
    1.400000    5.284880    6.269650    6.316750    0.000000    0.000000   -0.000000
    1.500000    5.145676    6.332448    6.982409    0.000000    0.000000    0.000000
    1.600000    5.175079    6.406254    7.592547    0.000000    0.000000   -0.000000
    1.700000    5.335482    6.478652    8.007438    0.000000    0.000000    0.000000
    1.800000    5.474171    6.554012    8.113050    0.000000    0.000000   -0.000000
    1.900000    5.522531    6.565041    8.001674    0.000000    0.000000    0.000000
    2.000000    5.574418    6.454656    7.850339    0.000000    0.000000   -0.000000
    2.100000    5.759268    6.306223    7.804929    0.000000    0.000000   -0.000000
    2.200000    6.126251    6.294087    7.884359    0.000000    0.000000    0.000000
    2.300000    6.638032    6.465818    7.935671    0.000000    0.000000    0.000000
    2.400000    7.147201    6.675929    7.853060    0.000000    0.000000    0.000000
    2.500000    7.462841    6.813426    7.678191    0.000000    0.000000   -0.000000
    2.600000    7.583964    6.903839    7.479938    0.000000    0.000000    0.000000
    2.700000    7.632799    6.982512    7.345199    0.000000    0.000000   -0.000000
    2.800000    7.615469    7.052244    7.337140    0.000000    0.000000    0.000000
    2.900000    7.528830    7.147146    7.392693    0.000000    0.000000   -0.000000
    3.000000    7.479227    7.341056    7.449846    0.000000    0.000000    0.000000
    3.100000    7.565733    7.672601    7.547475    0.000000    0.000000    0.000000
    3.200000    7.789029    8.098755    7.648162    0.000000    0.000000    0.000000
    3.300000    8.076386    8.518063    7.622533    0.000000    0.000000   -0.000000
    3.400000    8.371513    8.822342    7.513015    0.000000    0.000000   -0.000000
    3.500000    8.689602    9.011117    7.563613    0.000000    0.000000    0.000000
    3.600000    9.051361    9.182456    7.914727    0.000000    0.000000    0.000000
    3.700000    9.420308    9.320636    8.426045    0.000000    0.000000    0.000000
    3.800000    9.751937    9.334024    8.845883    0.000000    0.000000    0.000000
    3.900000    9.974279    9.288204    9.060701    0.000000    0.000000   -0.000000
    4.000000    9.952984    9.356401    9.127627    0.000000    0.000000    0.000000
    4.100000    9.659327    9.606536    9.123052    0.000000    0.000000    0.000000
    4.200000    9.281794    9.910070    9.099047    0.000000    0.000000   -0.000000
    4.300000    9.044580   10.049811    9.137805    0.000000    0.000000   -0.000000
    4.400000    9.016893    9.949336    9.235536    0.000000    0.000000    0.000000
    4.500000    9.130238    9.719088    9.245160    0.000000    0.000000    0.000000
    4.600000    9.267255    9.481822    9.119124    0.000000    0.000000   -0.000000
    4.700000    9.304504    9.258918    9.008431    0.000000    0.000000    0.000000
    4.800000    9.164388    8.999118    8.995822    0.000000    0.000000    0.000000
    4.900000    8.896909    8.691466    8.970358    0.000000    0.000000   -0.000000
    5.000000    8.654557    8.427572    8.827188    0.000000    0.000000   -0.000000
    5.100000    8.567574    8.298279    8.607837    0.000000    0.000000   -0.000000
    5.200000    8.623707    8.265952    8.415530    0.000000    0.000000   -0.000000
    5.300000    8.664442    8.210971    8.279902    0.000000    0.000000   -0.000000
    5.400000    8.576528    8.117572    8.156392    0.000000    0.000000    0.000000
    5.500000    8.428791    8.111481    8.004674    0.000000    0.000000   -0.000000
    5.600000    8.353471    8.237498    7.814367    0.000000    0.000000   -0.000000
    5.700000    8.392467    8.350030    7.625285    0.000000    0.000000    0.000000
    5.800000    8.489269    8.328235    7.515875    0.000000    0.000000   -0.000000
    5.900000    8.516348    8.213411    7.487641    0.000000    0.000000    0.000000
    6.000000    8.386307    8.067238    7.460137    0.000000    0.000000    0.000000
    6.100000    8.162887    7.886192    7.401074    0.000000    0.000000    0.000000
    6.200000    7.933641    7.675944    7.317955    0.000000    0.000000    0.000000
    6.300000    7.753760    7.481939    7.187999    0.000000    0.000000   -0.000000
    6.400000    7.709813    7.343281    7.002025    0.000000    0.000000    0.000000
    6.500000    7.792103    7.273347    6.799544    0.000000    0.000000    0.000000
    6.600000    7.867666    7.259835    6.628638    0.000000    0.000000   -0.000000
    6.700000    7.873407    7.247622    6.517508    0.000000    0.000000    0.000000
    6.800000    7.823678    7.188503    6.505257    0.000000    0.000000    0.000000
    6.900000    7.684889    7.116196    6.640110    0.000000    0.000000   -0.000000
    7.000000    7.444223    7.107422    6.912723    0.000000    0.000000    0.000000
    7.100000    7.191118    7.177391    7.223213    0.000000    0.000000    0.000000
    7.200000    6.992403    7.268517    7.423016    0.000000    0.000000    0.000000
    7.300000    6.829575    7.316156    7.418010    0.000000    0.000000    0.000000
    7.400000    6.666209    7.271746    7.222807    0.000000    0.000000    0.000000
    7.500000    6.470264    7.111454    6.925954    0.000000    0.000000    0.000000
    7.600000    6.236379    6.862663    6.624983    0.000000    0.000000    0.000000
    7.700000    6.008978    6.578169    6.349267    0.000000    0.000000   -0.000000
    7.800000    5.831234    6.296667    6.077803    0.000000    0.000000   -0.000000
    7.900000    5.691062    6.065054    5.836443    0.000000    0.000000   -0.000000
    8.000000    5.541796    5.926947    5.668464    0.000000    0.000000   -0.000000
    8.100000    5.352556    5.860051    5.529139    0.000000    0.000000   -0.000000
    8.200000    5.144981    5.791920    5.330400    0.000000    0.000000    0.000000
    8.300000    4.991819    5.682226    5.063782    0.000000    0.000000   -0.000000
    8.400000    4.917600    5.553044    4.779289    0.000000    0.000000   -0.000000
    8.500000    4.841340    5.422435    4.496051    0.000000    0.000000   -0.000000
    8.600000    4.702725    5.263399    4.219920    0.000000    0.000000   -0.000000
    8.700000    4.553026    5.071624    3.992394    0.000000    0.000000   -0.000000
    8.800000    4.457638    4.878974    3.853213    0.000000    0.000000   -0.000000
    8.900000    4.413631    4.698634    3.781885    0.000000    0.000000    0.000000
    9.000000    4.382905    4.531721    3.738873    0.000000    0.000000   -0.000000
    9.100000    4.329662    4.387091    3.726394    0.000000    0.000000   -0.000000
    9.200000    4.236249    4.273637    3.745783    0.000000    0.000000   -0.000000
    9.300000    4.100748    4.193339    3.754895    0.000000    0.000000   -0.000000
    9.400000    3.933022    4.137243    3.727138    0.000000    0.000000   -0.000000
    9.500000    3.769789    4.088897    3.684017    0.000000    0.000000    0.000000
    9.600000    3.653739    4.032658    3.643325    0.000000    0.000000   -0.000000
    9.700000    3.591969    3.958818    3.603742    0.000000    0.000000   -0.000000
    9.800000    3.551362    3.853533    3.565443    0.000000    0.000000   -0.000000
    9.900000    3.490390    3.720970    3.525537    0.000000    0.000000   -0.000000
   10.000000    3.395285    3.606506    3.476992    0.000000    0.000000    0.000000
   10.100000    3.292964    3.543124    3.428554    0.000000    0.000000   -0.000000
   10.200000    3.222393    3.511732    3.408913    0.000000    0.000000   -0.000000
   10.300000    3.189141    3.468874    3.430123    0.000000    0.000000    0.000000
   10.500000    3.161870    3.263826    3.481662    0.000000    0.000000    0.000000
   11.000000    2.951373    3.053850    3.145275    0.000000    0.000000    0.000000
   11.500000    2.900621    2.716681    3.013871    0.000000    0.000000   -0.000000
   12.000000    2.748630    2.425548    2.758197    0.000000    0.000000   -0.000000
   12.500000    2.368358    2.168537    2.437707    0.000000    0.000000    0.000000
   13.000000    2.070856    1.983722    2.139222    0.000000    0.000000   -0.000000
   13.500000    1.814084    1.796342    1.828111    0.000000    0.000000   -0.000000
   14.000000    1.562361    1.569065    1.604632    0.000000    0.000000   -0.000000
   14.500000    1.294444    1.374067    1.435391    0.000000    0.000000    0.000000
   15.000000    1.186105    1.210106    1.292208    0.000000    0.000000    0.000000
   15.500000    1.034289    1.048485    1.167292    0.000000    0.000000    0.000000
   16.000000    0.883405    0.919536    0.946326    0.000000    0.000000    0.000000
   16.500000    0.784503    0.839646    0.834264    0.000000    0.000000    0.000000
   17.000000    0.667477    0.690396    0.750057    0.000000    0.000000    0.000000
   17.500000    0.581512    0.591231    0.658151    0.000000    0.000000    0.000000
   18.000000    0.520196    0.520985    0.558841    0.000000    0.000000    0.000000
   18.500000    0.456090    0.438152    0.463529    0.000000    0.000000   -0.000000
   19.000000    0.395958    0.376761    0.397096    0.000000    0.000000    0.000000
   19.500000    0.349771    0.310749    0.342570    0.000000    0.000000    0.000000
   20.000000    0.316969    0.303401    0.316202    0.000000    0.000000    0.000000
   20.500000    0.293442    0.294792    0.292241    0.000000    0.000000   -0.000000
   21.000000    0.279362    0.326507    0.305257    0.000000    0.000000   -0.000000
   21.500000    0.292172    0.390795    0.344366    0.000000    0.000000   -0.000000
   22.000000    0.427865    0.509489    0.404380    0.000000    0.000000   -0.000000
   22.500000    0.497132    0.507366    0.517866    0.000000    0.000000   -0.000000
   23.000000    0.523680    0.451880    0.541983    0.000000    0.000000    0.000000
   23.500000    0.459727    0.410816    0.569255    0.000000    0.000000    0.000000
   24.000000    0.694545    0.351800    0.760869    0.000000    0.000000    0.000000
   24.500000    0.914523    0.581123    0.842964    0.000000    0.000000    0.000000
   25.000000    0.777199    0.584136    0.643115    0.000000    0.000000    0.000000
```

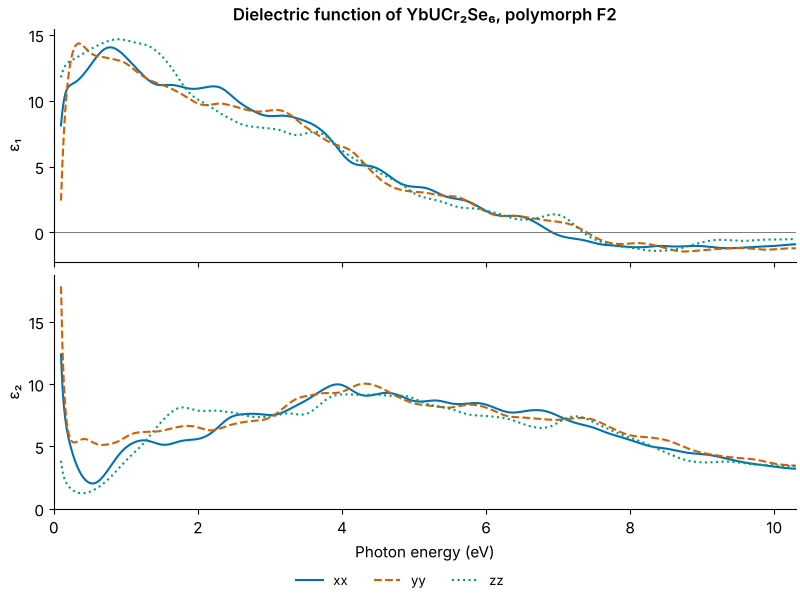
Ordering F2-1 (Pmma). The real (top) and imaginary (bottom) diagonal parts of the dielectric tensor from independent transitions in r²SCAN+rVV10+U, with the free electrons' term. It is drawn from 0.1 eV, with the scales cut.

The table gives the tensor that results, in the axes above, each value as a mean over 0.02 eV. The complex index is n + ik = √ε, the absorption coefficient is α = 4πk/λ, and the reflectance face on is |(√ε − 1)/(√ε + 1)|². In the table n, k and α are those of the mean of the tensor's diagonal, and R is the mean over its three principal polarisations.

| Energy (eV) | ε₁ xx | ε₁ yy | ε₁ zz | ε₂ xx | ε₂ yy | ε₂ zz | n | k | α (1/µm) | R (%) |
| --- | --- | --- | --- | --- | --- | --- | --- | --- | --- | --- |
| 0.2 | 11.02 | 11.73 | 12.90 | 5.80 | 6.18 | 1.83 | 3.509 | 0.656 | 1.33 | 32.8 |
| 0.3 | 11.40 | 14.15 | 13.21 | 3.76 | 5.33 | 1.36 | 3.626 | 0.480 | 1.46 | 33.1 |
| 0.4 | 11.91 | 14.19 | 13.53 | 2.58 | 5.58 | 1.24 | 3.660 | 0.428 | 1.74 | 33.3 |
| 0.5 | 12.61 | 13.65 | 13.86 | 2.07 | 5.46 | 1.36 | 3.679 | 0.402 | 2.04 | 33.5 |
| 0.6 | 13.35 | 13.38 | 14.16 | 2.13 | 5.18 | 1.65 | 3.714 | 0.402 | 2.45 | 33.8 |
| 0.7 | 13.89 | 13.28 | 14.41 | 2.69 | 5.12 | 2.08 | 3.749 | 0.440 | 3.12 | 34.2 |
| 0.8 | 14.03 | 13.17 | 14.59 | 3.51 | 5.22 | 2.61 | 3.766 | 0.502 | 4.07 | 34.5 |
| 0.9 | 13.78 | 13.05 | 14.65 | 4.30 | 5.42 | 3.23 | 3.763 | 0.574 | 5.23 | 34.7 |
| 1.0 | 13.30 | 12.83 | 14.58 | 4.90 | 5.75 | 3.85 | 3.740 | 0.646 | 6.55 | 34.7 |
| 1.1 | 12.72 | 12.42 | 14.44 | 5.28 | 6.03 | 4.40 | 3.700 | 0.708 | 7.89 | 34.5 |
| 1.2 | 12.14 | 11.99 | 14.33 | 5.46 | 6.14 | 4.96 | 3.659 | 0.754 | 9.18 | 34.3 |
| 1.3 | 11.62 | 11.64 | 14.18 | 5.46 | 6.17 | 5.62 | 3.621 | 0.794 | 10.46 | 34.1 |
| 1.4 | 11.27 | 11.39 | 13.86 | 5.29 | 6.18 | 6.34 | 3.586 | 0.828 | 11.75 | 33.9 |
| 1.5 | 11.17 | 11.20 | 13.37 | 5.14 | 6.26 | 7.01 | 3.558 | 0.862 | 13.11 | 33.8 |
| 1.6 | 11.19 | 10.99 | 12.74 | 5.17 | 6.39 | 7.59 | 3.529 | 0.904 | 14.67 | 33.8 |
| 1.7 | 11.14 | 10.71 | 11.95 | 5.33 | 6.53 | 8.00 | 3.488 | 0.949 | 16.34 | 33.7 |
| 1.8 | 11.00 | 10.40 | 11.14 | 5.47 | 6.62 | 8.12 | 3.436 | 0.980 | 17.89 | 33.4 |
| 1.9 | 10.90 | 10.07 | 10.49 | 5.53 | 6.64 | 8.01 | 3.387 | 0.993 | 19.12 | 33.1 |
| 2.0 | 10.91 | 9.78 | 10.08 | 5.60 | 6.53 | 7.87 | 3.353 | 0.994 | 20.14 | 32.8 |
| 2.1 | 11.00 | 9.66 | 9.78 | 5.78 | 6.36 | 7.84 | 3.338 | 0.998 | 21.23 | 32.7 |
| 2.2 | 11.08 | 9.71 | 9.44 | 6.14 | 6.29 | 7.87 | 3.333 | 1.015 | 22.63 | 32.8 |
| 2.3 | 11.00 | 9.77 | 9.08 | 6.64 | 6.42 | 7.84 | 3.324 | 1.048 | 24.43 | 32.9 |
| 2.4 | 10.68 | 9.71 | 8.76 | 7.14 | 6.63 | 7.78 | 3.302 | 1.088 | 26.46 | 33.0 |
| 2.5 | 10.21 | 9.56 | 8.47 | 7.45 | 6.79 | 7.70 | 3.266 | 1.120 | 28.37 | 32.9 |
| 2.6 | 9.77 | 9.41 | 8.22 | 7.57 | 6.91 | 7.58 | 3.230 | 1.138 | 30.00 | 32.7 |
| 2.7 | 9.43 | 9.27 | 8.07 | 7.61 | 7.00 | 7.44 | 3.200 | 1.148 | 31.42 | 32.5 |
| 2.8 | 9.13 | 9.18 | 8.00 | 7.61 | 7.05 | 7.36 | 3.178 | 1.155 | 32.78 | 32.4 |
| 2.9 | 8.91 | 9.18 | 7.94 | 7.56 | 7.12 | 7.35 | 3.166 | 1.160 | 34.09 | 32.3 |
| 3.0 | 8.82 | 9.26 | 7.89 | 7.51 | 7.31 | 7.39 | 3.166 | 1.169 | 35.56 | 32.4 |
| 3.1 | 8.84 | 9.29 | 7.82 | 7.57 | 7.67 | 7.50 | 3.174 | 1.194 | 37.52 | 32.7 |
| 3.2 | 8.85 | 9.17 | 7.65 | 7.78 | 8.14 | 7.62 | 3.175 | 1.236 | 40.08 | 33.0 |
| 3.3 | 8.77 | 8.85 | 7.45 | 8.07 | 8.58 | 7.63 | 3.161 | 1.280 | 42.82 | 33.3 |
| 3.4 | 8.62 | 8.40 | 7.39 | 8.37 | 8.88 | 7.55 | 3.142 | 1.316 | 45.35 | 33.4 |
| 3.5 | 8.43 | 7.98 | 7.52 | 8.69 | 9.03 | 7.60 | 3.129 | 1.348 | 47.83 | 33.6 |
| 3.6 | 8.18 | 7.63 | 7.64 | 9.04 | 9.14 | 7.90 | 3.123 | 1.392 | 50.79 | 34.0 |
| 3.7 | 7.82 | 7.28 | 7.55 | 9.42 | 9.24 | 8.38 | 3.107 | 1.451 | 54.40 | 34.5 |
| 3.8 | 7.31 | 6.93 | 7.19 | 9.75 | 9.28 | 8.83 | 3.071 | 1.512 | 58.24 | 34.9 |
| 3.9 | 6.67 | 6.68 | 6.70 | 9.96 | 9.28 | 9.09 | 3.021 | 1.563 | 61.77 | 35.1 |
| 4.0 | 5.98 | 6.52 | 6.22 | 9.92 | 9.38 | 9.17 | 2.966 | 1.600 | 64.85 | 35.1 |
| 4.1 | 5.43 | 6.28 | 5.83 | 9.64 | 9.63 | 9.17 | 2.914 | 1.627 | 67.60 | 35.1 |
| 4.2 | 5.15 | 5.85 | 5.49 | 9.29 | 9.90 | 9.14 | 2.866 | 1.648 | 70.14 | 35.1 |
| 4.3 | 5.08 | 5.28 | 5.21 | 9.08 | 10.03 | 9.13 | 2.823 | 1.667 | 72.66 | 35.1 |
| 4.4 | 5.02 | 4.70 | 4.93 | 9.09 | 9.98 | 9.15 | 2.782 | 1.691 | 75.40 | 35.2 |
| 4.5 | 4.83 | 4.18 | 4.59 | 9.21 | 9.80 | 9.15 | 2.735 | 1.716 | 78.27 | 35.3 |
| 4.6 | 4.50 | 3.75 | 4.29 | 9.29 | 9.52 | 9.09 | 2.681 | 1.734 | 80.86 | 35.3 |
| 4.7 | 4.10 | 3.45 | 4.04 | 9.25 | 9.21 | 9.05 | 2.628 | 1.744 | 83.10 | 35.2 |
| 4.8 | 3.75 | 3.26 | 3.74 | 9.07 | 8.91 | 9.07 | 2.577 | 1.749 | 85.08 | 35.0 |
| 4.9 | 3.54 | 3.14 | 3.36 | 8.82 | 8.65 | 9.02 | 2.529 | 1.746 | 86.72 | 34.8 |
| 5.0 | 3.47 | 3.09 | 2.98 | 8.64 | 8.46 | 8.84 | 2.489 | 1.737 | 88.03 | 34.5 |
| 5.1 | 3.43 | 3.05 | 2.72 | 8.59 | 8.34 | 8.59 | 2.460 | 1.729 | 89.35 | 34.2 |
| 5.2 | 3.31 | 2.97 | 2.58 | 8.65 | 8.28 | 8.37 | 2.438 | 1.729 | 91.13 | 34.2 |
| 5.3 | 3.07 | 2.87 | 2.46 | 8.68 | 8.21 | 8.24 | 2.412 | 1.737 | 93.30 | 34.2 |
| 5.4 | 2.81 | 2.79 | 2.30 | 8.60 | 8.14 | 8.15 | 2.381 | 1.742 | 95.34 | 34.2 |
| 5.5 | 2.64 | 2.76 | 2.11 | 8.47 | 8.12 | 8.02 | 2.353 | 1.742 | 97.12 | 34.1 |
| 5.6 | 2.55 | 2.68 | 1.94 | 8.39 | 8.20 | 7.83 | 2.332 | 1.745 | 99.07 | 34.1 |
| 5.7 | 2.44 | 2.49 | 1.86 | 8.41 | 8.31 | 7.64 | 2.312 | 1.756 | 101.46 | 34.2 |
| 5.8 | 2.24 | 2.19 | 1.83 | 8.46 | 8.34 | 7.52 | 2.287 | 1.773 | 104.23 | 34.4 |
| 5.9 | 1.95 | 1.87 | 1.77 | 8.46 | 8.28 | 7.48 | 2.253 | 1.792 | 107.15 | 34.6 |
| 6.0 | 1.63 | 1.58 | 1.66 | 8.35 | 8.12 | 7.44 | 2.209 | 1.804 | 109.70 | 34.8 |
| 6.1 | 1.39 | 1.35 | 1.53 | 8.14 | 7.88 | 7.39 | 2.163 | 1.804 | 111.51 | 34.7 |
| 6.2 | 1.27 | 1.25 | 1.37 | 7.91 | 7.62 | 7.32 | 2.124 | 1.793 | 112.68 | 34.5 |
| 6.3 | 1.25 | 1.25 | 1.19 | 7.75 | 7.43 | 7.22 | 2.097 | 1.780 | 113.63 | 34.2 |
| 6.4 | 1.26 | 1.26 | 1.04 | 7.72 | 7.35 | 7.03 | 2.079 | 1.771 | 114.90 | 34.1 |
| 6.5 | 1.19 | 1.20 | 0.97 | 7.79 | 7.32 | 6.82 | 2.064 | 1.771 | 116.67 | 34.1 |
| 6.6 | 1.00 | 1.12 | 0.99 | 7.88 | 7.28 | 6.64 | 2.046 | 1.775 | 118.73 | 34.1 |
| 6.7 | 0.72 | 1.03 | 1.08 | 7.91 | 7.23 | 6.51 | 2.027 | 1.780 | 120.87 | 34.2 |
| 6.8 | 0.39 | 0.94 | 1.22 | 7.86 | 7.18 | 6.49 | 2.009 | 1.785 | 123.04 | 34.3 |
| 6.9 | 0.06 | 0.87 | 1.35 | 7.69 | 7.14 | 6.62 | 1.994 | 1.793 | 125.40 | 34.5 |
| 7.0 | -0.20 | 0.81 | 1.34 | 7.45 | 7.13 | 6.91 | 1.980 | 1.808 | 128.28 | 34.9 |
| 7.1 | -0.36 | 0.72 | 1.11 | 7.19 | 7.18 | 7.22 | 1.962 | 1.833 | 131.89 | 35.5 |
| 7.2 | -0.45 | 0.55 | 0.70 | 6.96 | 7.24 | 7.40 | 1.933 | 1.863 | 135.92 | 36.1 |
| 7.3 | -0.53 | 0.31 | 0.22 | 6.79 | 7.29 | 7.38 | 1.891 | 1.891 | 139.91 | 36.7 |
| 7.4 | -0.64 | 0.00 | -0.20 | 6.66 | 7.26 | 7.20 | 1.839 | 1.914 | 143.52 | 37.3 |
| 7.5 | -0.79 | -0.32 | -0.51 | 6.49 | 7.12 | 6.93 | 1.779 | 1.924 | 146.28 | 37.8 |
| 7.6 | -0.91 | -0.59 | -0.72 | 6.27 | 6.88 | 6.65 | 1.718 | 1.921 | 147.94 | 38.0 |
| 7.7 | -0.97 | -0.76 | -0.87 | 6.05 | 6.60 | 6.39 | 1.664 | 1.907 | 148.84 | 38.0 |
| 7.8 | -1.01 | -0.86 | -1.00 | 5.87 | 6.32 | 6.14 | 1.617 | 1.889 | 149.35 | 37.9 |
| 7.9 | -1.06 | -0.87 | -1.08 | 5.70 | 6.07 | 5.89 | 1.576 | 1.868 | 149.57 | 37.8 |
| 8.0 | -1.11 | -0.84 | -1.15 | 5.51 | 5.89 | 5.69 | 1.542 | 1.847 | 149.73 | 37.5 |
| 8.1 | -1.12 | -0.81 | -1.24 | 5.32 | 5.80 | 5.50 | 1.513 | 1.830 | 150.21 | 37.4 |
| 8.2 | -1.11 | -0.84 | -1.33 | 5.13 | 5.76 | 5.27 | 1.483 | 1.815 | 150.87 | 37.4 |
| 8.3 | -1.06 | -0.93 | -1.39 | 4.99 | 5.70 | 5.01 | 1.453 | 1.800 | 151.41 | 37.3 |
| 8.4 | -1.02 | -1.05 | -1.40 | 4.90 | 5.62 | 4.75 | 1.425 | 1.785 | 152.00 | 37.2 |
| 8.5 | -1.04 | -1.20 | -1.37 | 4.82 | 5.50 | 4.50 | 1.393 | 1.773 | 152.74 | 37.2 |
| 8.6 | -1.06 | -1.35 | -1.31 | 4.71 | 5.32 | 4.26 | 1.356 | 1.755 | 152.98 | 37.2 |
| 8.7 | -1.06 | -1.43 | -1.20 | 4.58 | 5.07 | 4.03 | 1.322 | 1.726 | 152.19 | 36.8 |
| 8.8 | -1.04 | -1.44 | -1.05 | 4.49 | 4.83 | 3.86 | 1.299 | 1.691 | 150.86 | 36.2 |
| 8.9 | -1.02 | -1.40 | -0.89 | 4.42 | 4.64 | 3.76 | 1.287 | 1.661 | 149.81 | 35.5 |
| 9.0 | -1.04 | -1.34 | -0.74 | 4.38 | 4.49 | 3.72 | 1.281 | 1.638 | 149.38 | 34.9 |
| 9.1 | -1.09 | -1.29 | -0.63 | 4.31 | 4.38 | 3.72 | 1.275 | 1.621 | 149.55 | 34.5 |
| 9.2 | -1.15 | -1.26 | -0.56 | 4.21 | 4.28 | 3.75 | 1.266 | 1.610 | 150.15 | 34.4 |
| 9.3 | -1.19 | -1.22 | -0.56 | 4.07 | 4.20 | 3.78 | 1.254 | 1.601 | 150.92 | 34.3 |
| 9.4 | -1.19 | -1.20 | -0.60 | 3.94 | 4.13 | 3.77 | 1.239 | 1.591 | 151.59 | 34.3 |
| 9.5 | -1.17 | -1.18 | -0.63 | 3.81 | 4.08 | 3.71 | 1.224 | 1.579 | 152.05 | 34.2 |
| 9.6 | -1.14 | -1.20 | -0.63 | 3.70 | 4.03 | 3.63 | 1.209 | 1.566 | 152.37 | 34.0 |
| 9.7 | -1.11 | -1.24 | -0.60 | 3.60 | 3.97 | 3.56 | 1.195 | 1.553 | 152.64 | 33.8 |
| 9.8 | -1.07 | -1.29 | -0.56 | 3.53 | 3.87 | 3.52 | 1.182 | 1.540 | 152.95 | 33.7 |
| 9.9 | -1.05 | -1.31 | -0.54 | 3.45 | 3.75 | 3.51 | 1.169 | 1.527 | 153.20 | 33.6 |
| 10.0 | -1.02 | -1.28 | -0.54 | 3.37 | 3.62 | 3.48 | 1.156 | 1.511 | 153.14 | 33.3 |
| 10.1 | -0.98 | -1.23 | -0.53 | 3.29 | 3.54 | 3.45 | 1.147 | 1.494 | 152.89 | 33.0 |
| 10.2 | -0.93 | -1.20 | -0.51 | 3.24 | 3.49 | 3.43 | 1.145 | 1.480 | 152.99 | 32.6 |
| 10.5 | -0.86 | -1.24 | -0.56 | 3.17 | 3.30 | 3.46 | 1.126 | 1.468 | 156.24 | 32.6 |
| 11.0 | -0.81 | -1.17 | -0.76 | 2.96 | 3.02 | 3.17 | 1.066 | 1.432 | 159.62 | 32.6 |
| 11.5 | -0.82 | -1.15 | -0.84 | 2.90 | 2.72 | 2.99 | 1.020 | 1.407 | 164.02 | 32.8 |
| 12.0 | -1.00 | -1.16 | -0.97 | 2.74 | 2.44 | 2.75 | 0.948 | 1.394 | 169.50 | 34.0 |
| 12.5 | -1.12 | -1.10 | -1.05 | 2.37 | 2.15 | 2.45 | 0.860 | 1.353 | 171.36 | 35.0 |
| 13.0 | -1.09 | -1.02 | -1.04 | 2.07 | 1.98 | 2.14 | 0.794 | 1.298 | 170.98 | 35.2 |
| 13.5 | -1.08 | -0.99 | -1.02 | 1.82 | 1.80 | 1.83 | 0.728 | 1.248 | 170.82 | 35.9 |
| 14.0 | -1.03 | -0.93 | -0.92 | 1.54 | 1.57 | 1.59 | 0.663 | 1.183 | 167.83 | 36.3 |
| 14.5 | -0.87 | -0.92 | -0.79 | 1.31 | 1.39 | 1.44 | 0.618 | 1.114 | 163.74 | 36.0 |
| 15.0 | -0.78 | -0.80 | -0.71 | 1.19 | 1.21 | 1.30 | 0.586 | 1.051 | 159.80 | 35.3 |
| 15.5 | -0.69 | -0.70 | -0.73 | 1.02 | 1.04 | 1.16 | 0.539 | 0.998 | 156.85 | 36.0 |
| 16.0 | -0.59 | -0.59 | -0.64 | 0.89 | 0.94 | 0.95 | 0.499 | 0.926 | 150.13 | 35.7 |
| 16.5 | -0.50 | -0.55 | -0.49 | 0.79 | 0.84 | 0.84 | 0.478 | 0.860 | 143.84 | 34.6 |
| 17.0 | -0.41 | -0.45 | -0.39 | 0.66 | 0.68 | 0.75 | 0.446 | 0.785 | 135.33 | 34.2 |
| 17.5 | -0.28 | -0.34 | -0.34 | 0.59 | 0.59 | 0.66 | 0.430 | 0.711 | 126.19 | 32.6 |
| 18.0 | -0.20 | -0.25 | -0.26 | 0.52 | 0.52 | 0.56 | 0.417 | 0.642 | 117.14 | 31.1 |
| 18.5 | -0.11 | -0.15 | -0.16 | 0.45 | 0.44 | 0.46 | 0.409 | 0.554 | 103.84 | 28.6 |
| 19.0 | -0.01 | -0.06 | -0.05 | 0.40 | 0.38 | 0.40 | 0.420 | 0.465 | 89.63 | 24.8 |
| 19.5 | 0.09 | 0.06 | 0.07 | 0.35 | 0.31 | 0.34 | 0.454 | 0.367 | 72.54 | 19.3 |
| 20.0 | 0.18 | 0.19 | 0.17 | 0.32 | 0.30 | 0.32 | 0.520 | 0.300 | 60.85 | 13.3 |
| 20.5 | 0.28 | 0.30 | 0.28 | 0.29 | 0.29 | 0.29 | 0.590 | 0.249 | 51.70 | 8.9 |
| 21.0 | 0.39 | 0.39 | 0.41 | 0.28 | 0.33 | 0.30 | 0.668 | 0.228 | 48.53 | 5.7 |
| 21.5 | 0.52 | 0.49 | 0.50 | 0.29 | 0.38 | 0.34 | 0.746 | 0.227 | 49.38 | 3.7 |
| 22.0 | 0.62 | 0.52 | 0.59 | 0.43 | 0.50 | 0.40 | 0.809 | 0.276 | 61.50 | 3.4 |
| 22.5 | 0.63 | 0.44 | 0.60 | 0.50 | 0.52 | 0.52 | 0.809 | 0.316 | 72.02 | 4.2 |
| 23.0 | 0.53 | 0.41 | 0.59 | 0.52 | 0.46 | 0.55 | 0.783 | 0.325 | 75.86 | 4.8 |
| 23.5 | 0.67 | 0.47 | 0.64 | 0.46 | 0.40 | 0.56 | 0.821 | 0.287 | 68.41 | 3.6 |
| 24.0 | 0.77 | 0.59 | 0.63 | 0.70 | 0.39 | 0.75 | 0.885 | 0.345 | 84.03 | 3.7 |
| 24.5 | 0.52 | 0.65 | 0.42 | 0.91 | 0.57 | 0.85 | 0.859 | 0.452 | 112.36 | 6.3 |
| 25.0 | 0.33 | 0.60 | 0.28 | 0.78 | 0.58 | 0.64 | 0.770 | 0.435 | 110.17 | 7.6 |

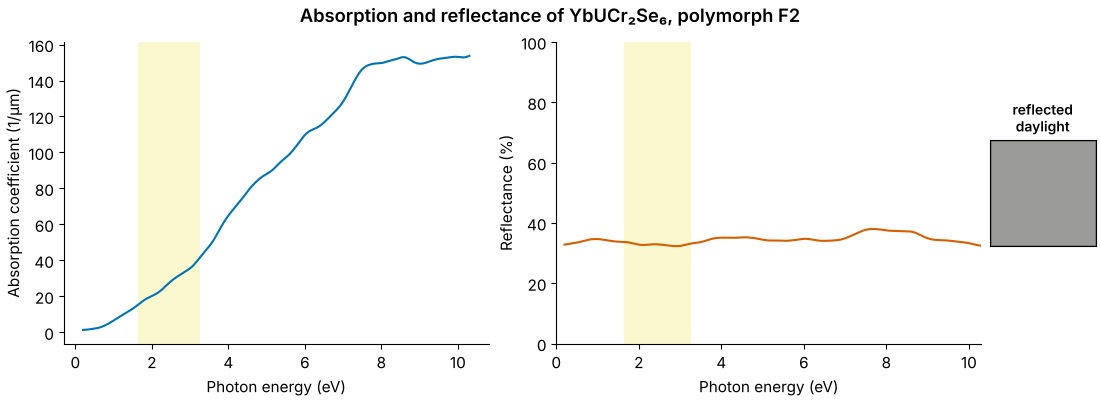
Ordering F2-1 (Pmma). The absorption coefficient of the mean permittivity (left), and the reflectance face on as a mean over polarisations, smoothed by 0.05 eV (middle). Yellow marks the visible range. The square is the colour of reflected daylight.

Reflected daylight has the CIELAB coordinates L* 64, a* 0, b* 0, which is grey.

These are the most prominent peaks of the mean ε₂ between bands below 10 eV, after smoothing by 0.1 eV.

| Energy (eV) | ε₂ |
| --- | --- |
| 4.06 | 9.47 |

### Energy loss and films

A fast electron loses energy in proportion to −Im(1/ε), which peaks at a plasmon, where ε₁ passes through zero. A peak at which ε₁ stays far from zero comes from transitions between bands, and the main plasmon can lie above the range shown. Local fields, which are left out, move such peaks.

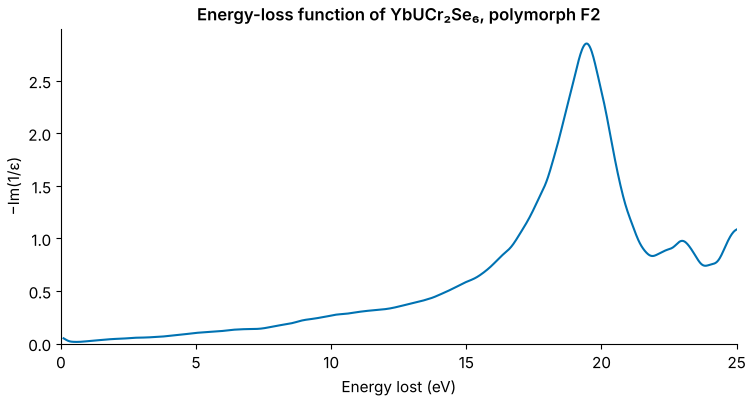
Ordering F2-1 (Pmma). The loss function of the mean permittivity, as fast electrons would see it at small angles, smoothed by 0.1 eV.

| Peak (eV) | −Im(1/ε) | ε₁ there | ε₂ there |
| --- | --- | --- | --- |
| 19.44 | 2.85 | 0.06 | 0.34 |

A free-standing film of thickness d passes the share |(1 − r²) e^(iδ) / (1 − r² e^(2iδ))|² of the light, with r = (√ε − 1)/(√ε + 1) and δ = 2π √ε d/λ. The table gives it in %, for the mean permittivity.

| Wavelength (nm) | 5 nm | 20 nm | 50 nm |
| --- | --- | --- | --- |
| 193 | 39.1 | 7.1 | 0.2 |
| 248 | 41.7 | 9.8 | 0.8 |
| 355 | 51.0 | 16.1 | 5.1 |
| 405 | 57.4 | 19.8 | 8.8 |
| 486 | 62.7 | 23.3 | 11.5 |
| 589 | 69.3 | 28.5 | 14.5 |
| 656 | 71.6 | 30.7 | 15.1 |
| 1064 | 83.5 | 46.0 | 21.1 |
| 1550 | 91.3 | 63.0 | 31.4 |
| 2500 | 95.8 | 80.1 | 51.4 |

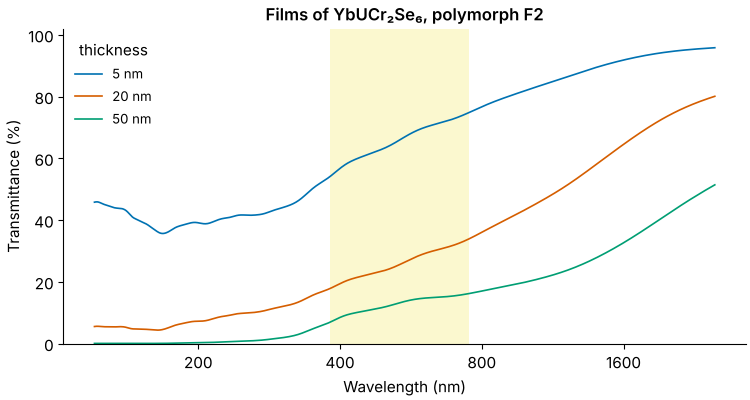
Ordering F2-1 (Pmma). The transmittance of free-standing films of fine grains. Yellow marks the visible range.

### Error bars

Each value was found again on each mesh alone. Its error bar is their standard deviation. The meshes are close to each other, and all have the same count along a₃, so that covers only part of the sampling's error, and not the smearing, the functional or the assumed damping.

|  | Value | 10×4×4 | 11×5×4 | 12×5×4 | ± |
| --- | --- | --- | --- | --- | --- |
| Plasma energy of the free electrons, as a root mean square (eV) | 0.44 | 0.43 | 0.44 | 0.44 | 0.01 |
| Least principal plasma energy (eV) | 0.24 | 0.25 | 0.24 | 0.23 | 0.01 |
| Greatest principal plasma energy (eV) | 0.57 | 0.57 | 0.57 | 0.58 | 0.01 |
| Reflectance at 193 nm (%) | 34.1 | 34.1 | 34.1 | 34.1 | 0.0 |
| Reflectance at 450 nm (%) | 32.4 | 32.5 | 32.4 | 32.4 | 0.1 |
| Reflectance at 589 nm (%) | 32.7 | 32.7 | 32.7 | 32.7 | 0.0 |
| Reflectance at 1550 nm (%) | 34.5 | 34.6 | 34.5 | 34.5 | 0.0 |

### Limits

Ordering F2-7 (Pmm2) is left out, because the electrons didn't settle.

Ordering F2-4 (Pm) is left out of the means, because only one of the two is a metal.

Ordering F2-2 (Amm2) is left out of the means, because only one of the two is a metal.

The filling is smeared by 0.2 eV, which lowers the plasma energy of a band not much wider than that. The error bars don't cover it.



n, k, α, the loss function and the films use the plain mean of ε, which is rough wherever ε₁ has unlike signs along the axes.
